# Work function: La2GaCu10Si5Sb6, polymorph F1

The slabs' levels are VASP's, in r²SCAN+rVV10.

La2GaCu10Si5Sb6 is treated as an alloy, with no charges.

## Set-up

The slabs are cut from polymorph F1, in its state F1-1, as DFT relaxed it. The slabs are those of the surface energies, with the same indices.

As it is calculated here, without spin or U, the crystal is a metal, so it has a work function and no band edges. That is the energy from the Fermi level to the vacuum just outside a face.

## The (100) face

The slab has 72 atoms in 3 repeats of the crystal, and as cut is 16.6 Å thick. No thicker one was run in DFT.

This is VASP's electrostatic energy of an electron, averaged over planes, on the slab's own zero. Each pair is a height above the slab's middle in Å and the energy in eV.

```
−15.61 6.051; −15.11 6.051; −14.61 6.051; −14.11 6.051; −13.61 6.050; −13.11 6.050; −12.61 6.049; −12.11 6.048; −11.61 6.043; −11.11 6.028; −10.61 5.974; −10.11 5.780; −9.61 5.110; −9.11 3.204; −8.61 0.335; −8.11 −3.142; −7.61 −5.981; −7.11 −5.696; −6.61 −5.109; −6.11 −6.229; −5.61 −6.497; −5.11 −4.778; −4.61 −6.240; −4.11 −6.008; −3.61 −3.693; −3.11 −3.252; −2.61 −4.926; −2.11 −6.881; −1.61 −6.406; −1.11 −5.457; −0.61 −5.059; −0.11 −6.374; 0.39 −5.688; 0.89 −5.486; 1.39 −6.424; 1.89 −4.561; 2.39 −2.975; 2.89 −3.610; 3.39 −5.966; 3.89 −6.857; 4.39 −6.658; 4.89 −6.396; 5.39 −4.993; 5.89 −4.204; 6.39 −4.855; 6.89 −7.202; 7.39 −6.296; 7.89 −2.766; 8.39 1.211; 8.89 4.361; 9.39 5.759; 9.89 6.151; 10.39 6.256; 10.89 6.284; 11.39 6.292; 11.89 6.295; 12.39 6.296; 12.89 6.297; 13.39 6.297; 13.89 6.298; 14.39 6.298; 14.89 6.299; 15.39 6.299
```

The vacuum level, read 1.5 Å from the cell's edge, is 6.051 eV below the slab and 6.298 above it. It changes by 0.000 eV over the next 0.7 Å inward.

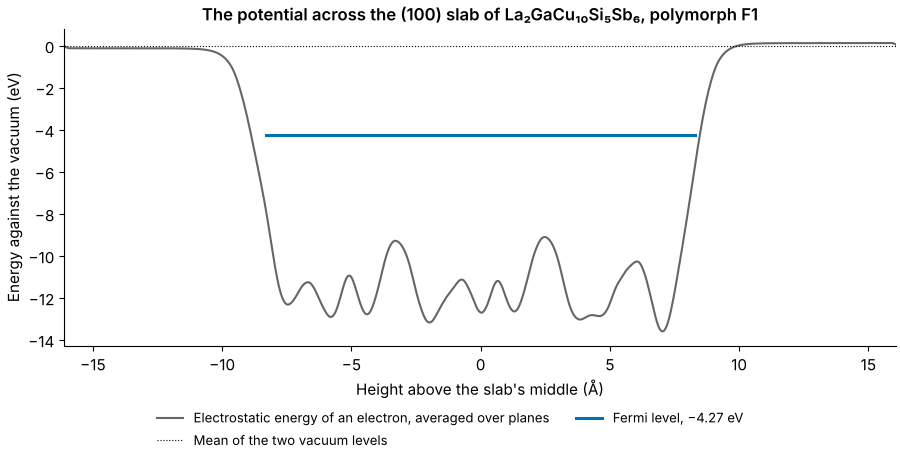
The potential across the (100) slab in r²SCAN+rVV10, with its Fermi level. The step at the cell's edge is the dipole correction.

At each point of the relaxation the driver returned the mean vacuum level and the Fermi level, in eV.

| Point | Vacuum | Fermi level | Difference |
| --- | --- | --- | --- |
| 1 | 6.173 | 1.908 | 4.265 |
| 2 | 6.175 | 1.907 | 4.268 |

```
 E-fermi :   1.9075     XC(G=0):  -6.9447     alpha+bet : -7.0550
```

The slab's Fermi level is 1.907 eV, so its work function is 4.14 and 4.39 eV below and above.

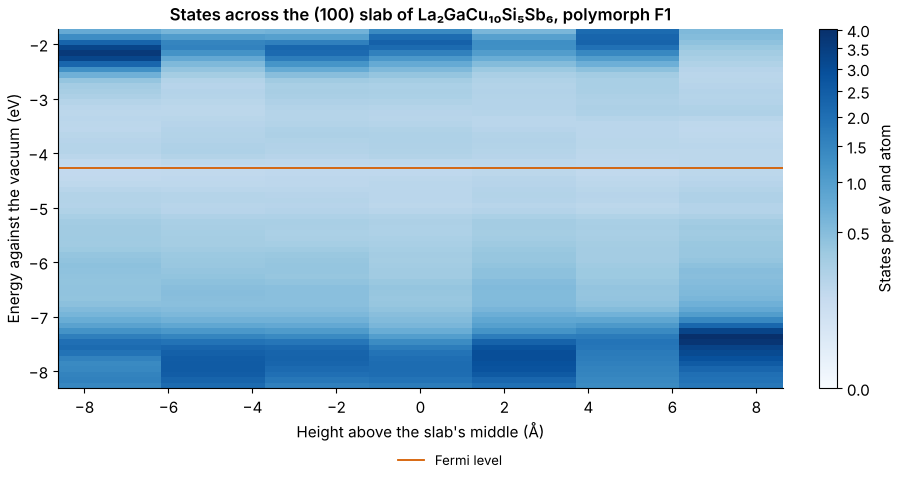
The density of states in slices across the (100) slab in r²SCAN+rVV10, counting only what lies within the atoms' spheres, with each atom shared between its two nearest slices. It comes from a 8×2×1 mesh with each level broadened by a Gaussian of 0.1 eV, so edges are blurred and a wide band can show false dips. The colour scale is stretched at its low end, so that faint states show.

## The (001) face

The slab has 24 atoms in 1 repeat of the crystal, and as cut is 17.4 Å thick. No thicker one was run in DFT.

This is VASP's electrostatic energy of an electron, averaged over planes, on the slab's own zero. Each pair is a height above the slab's middle in Å and the energy in eV.

```
−16.04 6.673; −15.54 6.673; −15.04 6.673; −14.54 6.673; −14.04 6.673; −13.54 6.673; −13.04 6.672; −12.54 6.671; −12.04 6.668; −11.54 6.655; −11.04 6.605; −10.54 6.407; −10.04 5.659; −9.54 3.035; −9.04 −1.410; −8.54 −3.472; −8.04 −4.486; −7.54 −9.374; −7.04 −9.660; −6.54 −4.336; −6.04 −4.091; −5.54 −5.680; −5.04 −5.177; −4.54 −6.442; −4.04 −5.741; −3.54 −6.561; −3.04 −8.814; −2.54 −4.470; −2.04 −2.620; −1.54 −3.992; −1.04 −5.200; −0.54 −6.394; −0.04 −3.995; 0.46 0.183; 0.96 −1.519; 1.46 −5.221; 1.96 −10.028; 2.46 −7.322; 2.96 −2.694; 3.46 −8.778; 3.96 −9.199; 4.46 −4.320; 4.96 −1.009; 5.46 −1.175; 5.96 −5.632; 6.46 −6.301; 6.96 −5.683; 7.46 −6.173; 7.96 −2.992; 8.46 −1.612; 8.96 −0.801; 9.46 3.617; 9.96 5.669; 10.46 6.233; 10.96 6.390; 11.46 6.432; 11.96 6.443; 12.46 6.446; 12.96 6.446; 13.46 6.446; 13.96 6.447; 14.46 6.447; 14.96 6.447; 15.46 6.447; 15.96 6.447
```

The vacuum level, read 1.5 Å from the cell's edge, is 6.673 eV below the slab and 6.446 above it. It changes by 0.000 eV over the next 0.7 Å inward.

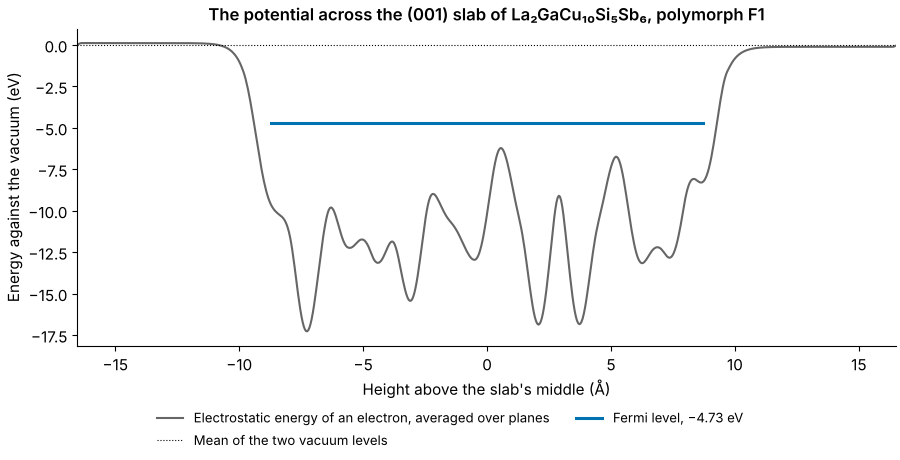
The potential across the (001) slab in r²SCAN+rVV10, with its Fermi level. The step at the cell's edge is the dipole correction.

```
 E-fermi :   1.8324     XC(G=0):  -7.1797     alpha+bet : -7.2759
```

The slab's Fermi level is 1.832 eV, so its work function is 4.84 and 4.61 eV below and above.

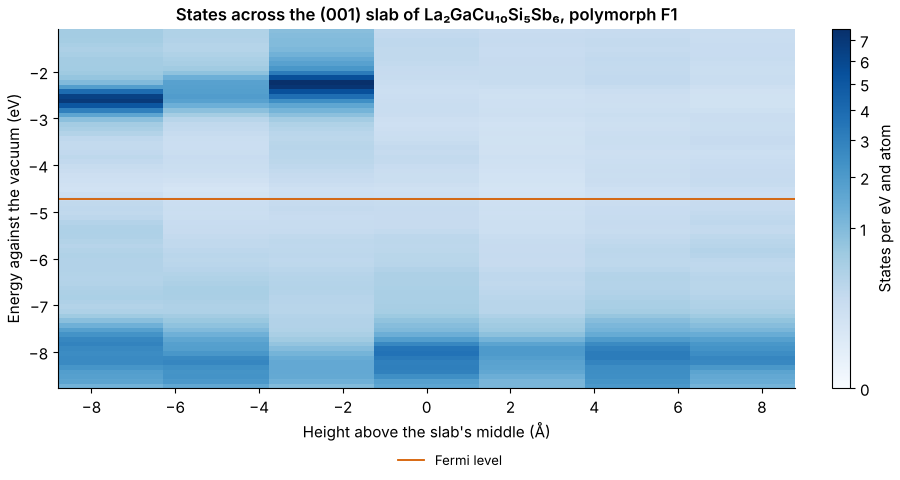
The density of states in slices across the (001) slab in r²SCAN+rVV10, counting only what lies within the atoms' spheres, with each atom shared between its two nearest slices. It comes from a 13×9×1 mesh with each level broadened by a Gaussian of 0.1 eV, so edges are blurred and a wide band can show false dips. The colour scale is stretched at its low end, so that faint states show.

## The (1 1 −1) face

The slab has 72 atoms in 3 repeats of the crystal, and as cut is 12.6 Å thick. No thicker one was run in DFT.

This is VASP's electrostatic energy of an electron, averaged over planes, on the slab's own zero. Each pair is a height above the slab's middle in Å and the energy in eV.

```
−13.60 4.240; −13.10 4.240; −12.60 4.240; −12.10 4.239; −11.60 4.239; −11.10 4.238; −10.60 4.238; −10.10 4.237; −9.60 4.235; −9.10 4.232; −8.60 4.224; −8.10 4.200; −7.60 4.121; −7.10 3.824; −6.60 2.593; −6.10 0.352; −5.60 −1.899; −5.10 −3.588; −4.60 −4.415; −4.10 −6.411; −3.60 −6.843; −3.10 −6.675; −2.60 −7.218; −2.10 −6.325; −1.60 −6.182; −1.10 −6.324; −0.60 −6.450; −0.10 −6.796; 0.40 −6.357; 0.90 −7.184; 1.40 −7.652; 1.90 −6.237; 2.40 −5.605; 2.90 −4.159; 3.40 −4.717; 3.90 −7.338; 4.40 −8.582; 4.90 −6.138; 5.40 −2.532; 5.90 −0.123; 6.40 1.940; 6.90 3.835; 7.40 4.521; 7.90 4.715; 8.40 4.767; 8.90 4.781; 9.40 4.785; 9.90 4.786; 10.40 4.787; 10.90 4.787; 11.40 4.787; 11.90 4.787; 12.40 4.787; 12.90 4.787; 13.40 4.787
```

The vacuum level, read 1.5 Å from the cell's edge, is 4.240 eV below the slab and 4.787 above it. It changes by 0.001 eV over the next 0.7 Å inward.

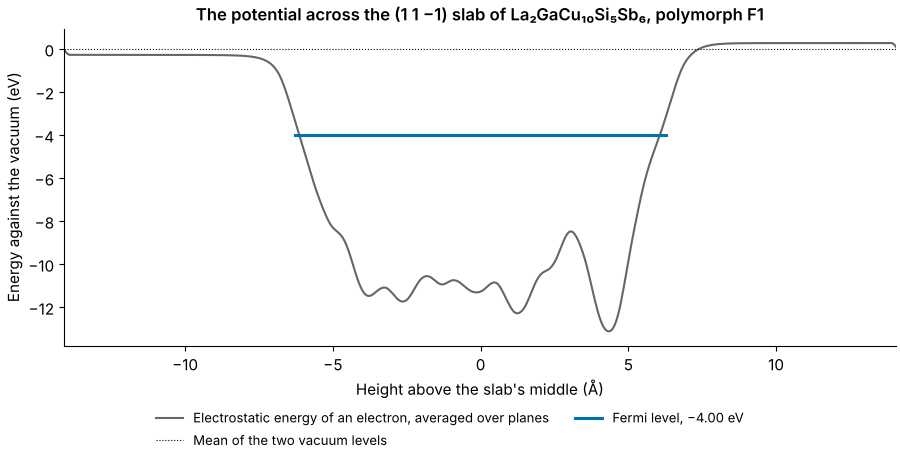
The potential across the (1 1 −1) slab in r²SCAN+rVV10, with its Fermi level. The step at the cell's edge is the dipole correction.

At each point of the relaxation the driver returned the mean vacuum level and the Fermi level, in eV.

| Point | Vacuum | Fermi level | Difference |
| --- | --- | --- | --- |
| 1 | 4.526 | 0.487 | 4.039 |
| 2 | 4.513 | 0.510 | 4.003 |

```
 E-fermi :   0.5095     XC(G=0):  -5.5361     alpha+bet : -5.3593
```

The slab's Fermi level is 0.510 eV, so its work function is 3.73 and 4.28 eV below and above.

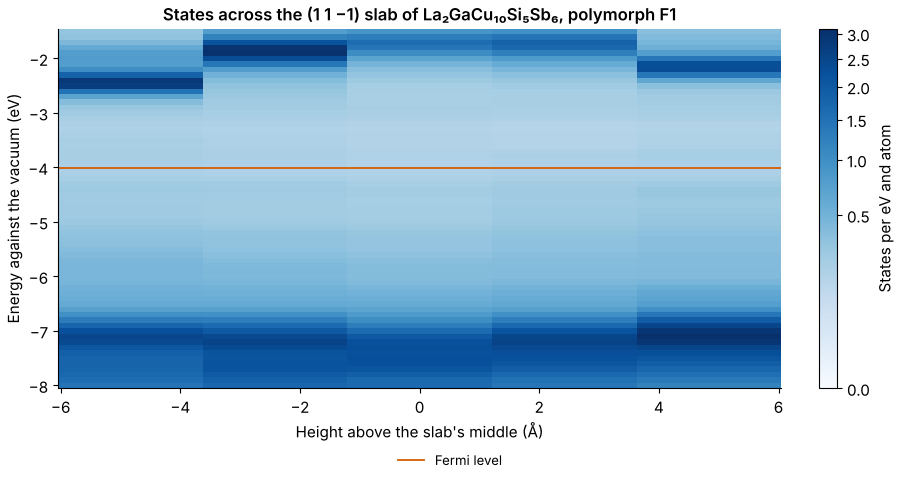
The density of states in slices across the (1 1 −1) slab in r²SCAN+rVV10, counting only what lies within the atoms' spheres, with each atom shared between its two nearest slices. It comes from a 6×2×1 mesh with each level broadened by a Gaussian of 0.1 eV, so edges are blurred and a wide band can show false dips. The colour scale is stretched at its low end, so that faint states show.

To test the mesh, the starting geometry of (100) is run on 8×2×1 and on 11×3×1. The Fermi level and the planar averages, on each in turn:

```
 E-fermi :   1.9078     XC(G=0):  -6.9059     alpha+bet : -7.0550

−14.61 6.043; −13.11 6.042; −11.61 6.037; −10.11 5.802; −8.61 0.594; −7.11 −5.808; −5.61 −6.617; −4.11 −6.134; −2.61 −5.084; −1.11 −5.463; 0.39 −5.696; 1.89 −4.619; 3.39 −6.240; 4.89 −6.055; 6.39 −5.441; 7.89 −2.212; 9.39 5.840; 10.89 6.295; 12.39 6.303; 13.89 6.303

 E-fermi :   1.9022     XC(G=0):  -6.9024     alpha+bet : -7.0550

−14.61 6.044; −13.11 6.044; −11.61 6.039; −10.11 5.806; −8.61 0.593; −7.11 −5.811; −5.61 −6.624; −4.11 −6.140; −2.61 −5.087; −1.11 −5.468; 0.39 −5.699; 1.89 −4.623; 3.39 −6.242; 4.89 −6.060; 6.39 −5.447; 7.89 −2.215; 9.39 5.847; 10.89 6.305; 12.39 6.312; 13.89 6.311
```

The work function is 6.173 − (1.908) = 4.265 eV on the first, and 6.177 − (1.902) = 4.275 on the second.

## Result and limits

In r²SCAN+rVV10 the work function is 4.14 and 4.39 eV on the two sides of (100), 4.84 and 4.61 eV on the two sides of (001) and 3.73 and 4.28 eV on the two sides of (1 1 −1). On (100) a finer mesh changes it by 0.01 eV. Where a face was relaxed in DFT, its error bar adds that to its last step's change in quadrature, and leaves out the slab's thickness and the functional. The faces are clean and in vacuum. Water, adsorbates or another termination add dipoles, which would move these levels. Spin–orbit coupling is left out. (001) is at PET-MAD's geometry, and has no error bar.
